# Permittivity and Born charges: Mg5Sb4S2O9, polymorph S1

The nominal charges in Mg5Sb4S2O9 are Mg +2, Sb +3, S -2 and O -2.

## The electrons' response

A steady field polarises the electrons while the nuclei stay where they are. Density-functional perturbation theory gives that response, local fields included, here in r²SCAN in our DFT code, starting from a mesh of 3×3×2 k-points. The cell is the one that was relaxed for the vibrations, in r²SCAN+rVV10, and the axes are its Cartesian ones. The gap in this run is 2.81 eV.

It returned the following, as our script lays it out, with the sites numbered from 0 in the order O1, O2, O3, O4, O5, O6, O7, O8, O9, O10, O11, O12, O13, O14, O15, O16, O17, O18, Mg1, Mg2, Mg3, Mg4, Mg5, Mg6, Mg7, Mg8, Mg9, Mg10, S1, S2, S3, S4, Sb1, Sb2, Sb3, Sb4, Sb5, Sb6, Sb7, Sb8.

```
  ε∞ (high-frequency dielectric tensor):
        4.321621     0.010783     0.109356
        0.010783     4.174388    -0.235874
        0.109356    -0.235874     4.073154
  Born effective charges Z* (e; rows j = field, columns β = displacement):
    site 0:
         -1.458385    -0.288857     0.035994
         -0.220489    -2.377729     0.428565
          0.236269     0.918763    -2.032130
    site 1:
         -2.074889    -0.243334    -0.694714
          0.054090    -2.065027     0.248769
         -0.472336    -0.014815    -2.186084
    site 2:
         -2.303289    -0.966685    -0.043049
         -0.578630    -2.047108    -0.050454
         -0.017821     0.124805    -1.588296
    site 3:
         -2.467715     0.481284     0.415307
          0.133231    -2.201025    -0.110122
          0.181960    -0.099866    -1.639678
    site 4:
         -1.485459     0.429914     0.161422
          0.271200    -2.051576    -0.068816
          0.323770    -0.479776    -2.414933
    site 5:
         -1.811164     0.396321     0.219240
          0.502387    -2.253725    -0.356834
          0.438887    -0.838085    -1.706835
    site 6:
         -1.847733     0.461305     0.773113
          0.084741    -1.588547    -0.768407
          0.231547    -0.636242    -2.472858
    site 7:
         -2.087716     0.197038    -0.525754
          0.325431    -2.329477     0.128063
         -0.876926     0.615266    -2.334925
    site 8:
         -1.805200    -0.473331    -0.010792
         -0.598145    -2.657669    -0.147772
          0.172406     0.129478    -1.571809
    site 9:
         -2.087716     0.197038    -0.525754
          0.325431    -2.329477     0.128063
         -0.876926     0.615266    -2.334925
    site 10:
         -1.805200    -0.473331    -0.010792
         -0.598145    -2.657669    -0.147772
          0.172406     0.129478    -1.571809
    site 11:
         -1.811164     0.396321     0.219240
          0.502387    -2.253725    -0.356834
          0.438887    -0.838085    -1.706835
    site 12:
         -1.847733     0.461305     0.773113
          0.084741    -1.588547    -0.768407
          0.231547    -0.636242    -2.472858
    site 13:
         -1.458385    -0.288857     0.035994
         -0.220489    -2.377729     0.428565
          0.236269     0.918763    -2.032130
    site 14:
         -2.467715     0.481284     0.415307
          0.133231    -2.201025    -0.110122
          0.181960    -0.099866    -1.639678
    site 15:
         -1.485459     0.429914     0.161422
          0.271200    -2.051576    -0.068816
          0.323770    -0.479776    -2.414933
    site 16:
         -2.074889    -0.243334    -0.694714
          0.054090    -2.065027     0.248769
         -0.472336    -0.014815    -2.186084
    site 17:
         -2.303289    -0.966685    -0.043049
         -0.578630    -2.047108    -0.050454
         -0.017821     0.124805    -1.588296
    site 18:
          2.081975    -0.086664    -0.335945
         -0.086027     2.326973     0.045968
          0.216409    -0.016479     2.957184
    site 19:
          2.134116    -0.091676     0.101395
         -0.004153     2.550352     0.293704
         -0.262595     0.166546     1.449399
    site 20:
          2.041088     0.088493    -0.113351
         -0.189598     2.850740     0.045572
          0.103362    -0.124484     2.150668
    site 21:
          2.292574     0.055667     0.594582
          0.107755     2.468401     0.127009
          0.086135    -0.019177     2.051372
    site 22:
          1.969091     0.065639    -0.378874
         -0.019371     2.315317     0.133706
         -0.152285     0.243339     2.258559
    site 23:
          1.447904     0.530311    -0.570084
          0.228525     2.930642    -0.085597
         -0.252739    -0.573076     2.169900
    site 24:
          2.292574     0.055667     0.594582
          0.107755     2.468401     0.127009
          0.086135    -0.019177     2.051372
    site 25:
          1.969091     0.065639    -0.378874
         -0.019371     2.315317     0.133706
         -0.152285     0.243339     2.258559
    site 26:
          2.134116    -0.091676     0.101395
         -0.004153     2.550352     0.293704
         -0.262595     0.166546     1.449399
    site 27:
          2.041088     0.088493    -0.113351
         -0.189598     2.850740     0.045572
          0.103362    -0.124484     2.150668
    site 28:
         -1.647495    -0.799128     0.663171
         -0.293190    -1.994159     0.422989
          0.281486     0.547167    -1.661097
    site 29:
         -2.662841     0.336734    -1.067201
          0.175209    -1.658653     0.225584
         -0.686907     0.268923    -1.603091
    site 30:
         -1.647495    -0.799128     0.663171
         -0.293190    -1.994159     0.422989
          0.281486     0.547167    -1.661097
    site 31:
         -2.662841     0.336734    -1.067201
          0.175209    -1.658653     0.225584
         -0.686907     0.268923    -1.603091
    site 32:
          2.504053     0.082927     0.261626
         -0.005315     2.674354    -0.442448
          0.348055    -0.751668     2.969132
    site 33:
          3.420114    -1.224760    -0.110011
         -0.360504     3.100182     0.149401
         -0.087047    -0.244340     2.866625
    site 34:
          2.791891     1.233964     0.188130
          0.492306     2.112182     0.021827
          0.189404     0.593951     2.287886
    site 35:
          2.734019     0.036664    -0.017220
          0.051794     2.524360    -0.260521
         -0.019199    -0.105008     2.614553
    site 36:
          3.420114    -1.224760    -0.110011
         -0.360504     3.100182     0.149401
         -0.087047    -0.244340     2.866625
    site 37:
          2.504053     0.082927     0.261626
         -0.005315     2.674354    -0.442448
          0.348055    -0.751668     2.969132
    site 38:
          2.734019     0.036664    -0.017220
          0.051794     2.524360    -0.260521
         -0.019199    -0.105008     2.614553
    site 39:
          2.791891     1.233964     0.188130
          0.492306     2.112182     0.021827
          0.189404     0.593951     2.287886
  Z* charge neutrality: 0.01079689 e pre-enforcement
  ε∞ is read to err by 0.008328, Z* by 0.016994 e
```

This build chooses its own k-points for the field. Its relative estimates, times the values, put the error of ε∞ at 0.00833 and that of the charges at 0.017 e.

The principal values of the electronic permittivity ε∞ are 3.864, 4.292 and 4.413, with a mean of 4.190. Their square roots, 1.966, 2.072 and 2.101, are the refractive indices well below the gap and above the vibrations.

## Born charges

A Born charge Z*(αβ) is the dipole along α that appears for each Å that the atom moves along β, which is also the force along β in a field along α. The charges have to sum to zero over the cell. Our DFT code's raw ones missed that by 0.011 e, which it took off itself. The printed tensors come to the following in e, for one atom of each site:

| Site | Atoms | Mean | Principal values of the symmetric part |
| --- | --- | --- | --- |
| O1 | 2 | -1.956 | -2.95 -1.53 -1.39 |
| O2 | 2 | -2.109 | -2.72 -2.10 -1.50 |
| O3 | 2 | -1.980 | -2.96 -1.60 -1.38 |
| O4 | 2 | -2.103 | -2.75 -2.01 -1.54 |
| O5 | 2 | -1.984 | -2.69 -1.96 -1.31 |
| O6 | 2 | -1.924 | -2.92 -1.54 -1.32 |
| O7 | 2 | -1.970 | -3.12 -1.59 -1.20 |
| O8 | 2 | -2.251 | -3.17 -2.09 -1.50 |
| O9 | 2 | -2.012 | -2.92 -1.64 -1.48 |
| Mg1 | 1 | 2.455 | 2.05 2.35 2.96 |
| Mg2 | 2 | 2.045 | 1.40 2.13 2.60 |
| Mg3 | 2 | 2.347 | 2.04 2.15 2.86 |
| Mg4 | 2 | 2.271 | 1.81 2.40 2.60 |
| Mg5 | 2 | 2.181 | 1.78 2.23 2.53 |
| Mg6 | 1 | 2.183 | 1.23 2.12 3.20 |
| S1 | 2 | -1.768 | -2.79 -1.34 -1.17 |
| S2 | 2 | -1.975 | -3.23 -1.60 -1.09 |
| Sb1 | 2 | 2.716 | 2.08 2.58 3.49 |
| Sb2 | 2 | 3.129 | 2.43 2.89 4.07 |
| Sb3 | 2 | 2.397 | 1.49 2.23 3.47 |
| Sb4 | 2 | 2.624 | 2.38 2.70 2.79 |

The mean Born charges are -2.03 on O (nominally -2), +2.23 on Mg (nominally +2), -1.87 on S (nominally -2) and +2.72 on Sb (nominally +3). A Born charge differs from the ion's own charge because electrons shift along the bonds as their lengths change. The nominal charges are only those assumed for the formula, and needn't be the ions' own.

## The lattice's part

In a slow field the ions move too, along the modes that were calculated for the vibrations at Γ. A mode with the mass-weighted eigenvector e has the dipole p(α) = Σ Z*(αβ) e(β)/√m, summed over the atoms, and adds 4π(e²/4πε₀) p(α) p(β)/(V ω²) to the permittivity, where e²/4πε₀ = 14.400 eV Å.

For the mode that adds most, at 196 cm⁻¹ (Au), |p|² is 0.53254 e²/amu, ω² is 0.14066 eV/Å²/amu and V is 646.14 Å³. So it adds 4π × 14.400 × 0.53254/(646.14 × 0.14066) = 1.060 to the trace, or 0.353 to the mean. All the real modes that carry a dipole follow.

| cm⁻¹ | Symmetry | Dipole p (e/√amu) | Δε xx | yy | zz | yz | xz | xy | Mean |
| --- | --- | --- | --- | --- | --- | --- | --- | --- | --- |
| 46.4 | Au | -0.0839 -0.0293 -0.0147 | 0.249 | 0.030 | 0.008 | 0.015 | 0.044 | 0.087 | 0.096 |
| 69.4 | Au | 0.2289 -0.0700 -0.0575 | 0.828 | 0.077 | 0.052 | 0.064 | -0.208 | -0.253 | 0.319 |
| 75.1 | Au | 0.0698 -0.0632 0.1531 | 0.066 | 0.054 | 0.316 | -0.131 | 0.144 | -0.060 | 0.145 |
| 87.4 | Au | 0.0026 -0.0481 -0.2072 | 0.000 | 0.023 | 0.427 | 0.099 | -0.005 | -0.001 | 0.150 |
| 96.5 | Au | -0.0799 0.1706 -0.1337 | 0.052 | 0.238 | 0.146 | -0.186 | 0.087 | -0.111 | 0.145 |
| 105.0 | Au | 0.1945 -0.0935 -0.0893 | 0.261 | 0.060 | 0.055 | 0.058 | -0.120 | -0.126 | 0.126 |
| 115.4 | Au | 0.1437 0.2133 0.0254 | 0.118 | 0.260 | 0.004 | 0.031 | 0.021 | 0.175 | 0.127 |
| 119.6 | Au | 0.1028 0.2924 -0.1468 | 0.056 | 0.455 | 0.115 | -0.228 | -0.080 | 0.160 | 0.209 |
| 123.9 | Au | 0.0209 -0.0083 0.0831 | 0.002 | 0.000 | 0.034 | -0.003 | 0.009 | -0.001 | 0.012 |
| 136.0 | Au | 0.0652 0.0899 -0.1835 | 0.018 | 0.033 | 0.139 | -0.068 | -0.049 | 0.024 | 0.063 |
| 146.2 | Au | 0.2868 0.0773 -0.0858 | 0.293 | 0.021 | 0.026 | -0.024 | -0.088 | 0.079 | 0.114 |
| 154.7 | Au | -0.2199 0.0726 -0.2610 | 0.154 | 0.017 | 0.217 | -0.060 | 0.183 | -0.051 | 0.129 |
| 164.6 | Au | 0.0914 0.0344 0.2283 | 0.023 | 0.003 | 0.147 | 0.022 | 0.059 | 0.009 | 0.058 |
| 168.3 | Au | -0.0229 -0.1371 -0.2105 | 0.001 | 0.051 | 0.119 | 0.078 | 0.013 | 0.008 | 0.057 |
| 182.6 | Au | 0.0380 -0.5185 -0.0543 | 0.003 | 0.614 | 0.007 | 0.064 | -0.005 | -0.045 | 0.208 |
| 188.2 | Au | 0.3010 -0.1707 0.2728 | 0.195 | 0.063 | 0.160 | -0.100 | 0.177 | -0.110 | 0.139 |
| 195.6 | Au | -0.1343 -0.6262 0.3499 | 0.036 | 0.781 | 0.244 | -0.436 | -0.094 | 0.167 | 0.353 |
| 204.2 | Au | -0.1670 0.4740 -0.2429 | 0.051 | 0.410 | 0.108 | -0.210 | 0.074 | -0.145 | 0.190 |
| 223.1 | Au | 0.2396 -0.4214 0.2121 | 0.088 | 0.272 | 0.069 | -0.137 | 0.078 | -0.154 | 0.143 |
| 231.0 | Au | 0.3521 0.3290 0.4193 | 0.177 | 0.154 | 0.251 | 0.197 | 0.211 | 0.165 | 0.194 |
| 238.1 | Au | 0.5768 -0.1974 -0.0653 | 0.447 | 0.052 | 0.006 | 0.017 | -0.051 | -0.153 | 0.168 |
| 247.7 | Au | 0.0611 0.3674 0.0517 | 0.005 | 0.168 | 0.003 | 0.024 | 0.004 | 0.028 | 0.058 |
| 259.3 | Au | 0.2188 -0.4029 -0.0267 | 0.054 | 0.184 | 0.001 | 0.012 | -0.007 | -0.100 | 0.080 |
| 260.6 | Au | 0.1497 0.1644 0.3400 | 0.025 | 0.030 | 0.130 | 0.063 | 0.057 | 0.028 | 0.062 |
| 266.9 | Au | 0.0443 0.4083 -0.2002 | 0.002 | 0.178 | 0.043 | -0.087 | -0.009 | 0.019 | 0.074 |
| 273.5 | Au | -0.1920 -0.0235 0.2859 | 0.038 | 0.001 | 0.083 | -0.007 | -0.056 | 0.005 | 0.040 |
| 288.0 | Au | 0.2986 -0.2367 0.2218 | 0.082 | 0.051 | 0.045 | -0.048 | 0.061 | -0.065 | 0.059 |
| 291.5 | Au | -0.1237 -0.2219 -0.0168 | 0.014 | 0.044 | 0.000 | 0.003 | 0.002 | 0.025 | 0.019 |
| 297.6 | Au | -0.5596 -0.6257 0.0097 | 0.269 | 0.337 | 0.000 | -0.005 | -0.005 | 0.301 | 0.202 |
| 320.8 | Au | 0.7881 0.1553 0.2462 | 0.460 | 0.018 | 0.045 | 0.028 | 0.144 | 0.091 | 0.174 |
| 328.1 | Au | 0.0213 -0.3038 0.1425 | 0.000 | 0.065 | 0.014 | -0.031 | 0.002 | -0.005 | 0.027 |
| 338.4 | Au | -0.3181 0.0824 -0.2513 | 0.067 | 0.005 | 0.042 | -0.014 | 0.053 | -0.017 | 0.038 |
| 339.4 | Au | -0.1440 0.1216 0.3459 | 0.014 | 0.010 | 0.079 | 0.028 | -0.033 | -0.012 | 0.034 |
| 346.7 | Au | -0.0346 -0.0867 -0.1551 | 0.001 | 0.005 | 0.015 | 0.009 | 0.003 | 0.002 | 0.007 |
| 350.5 | Au | 0.0446 -0.1607 -0.4026 | 0.001 | 0.016 | 0.100 | 0.040 | -0.011 | -0.004 | 0.039 |
| 360.8 | Au | -0.1044 -0.5660 0.1491 | 0.006 | 0.187 | 0.013 | -0.049 | -0.009 | 0.035 | 0.069 |
| 373.0 | Au | 0.3476 -0.0032 -0.0350 | 0.066 | 0.000 | 0.001 | 0.000 | -0.007 | -0.001 | 0.022 |
| 381.5 | Au | 0.6452 0.5193 0.1785 | 0.218 | 0.141 | 0.017 | 0.048 | 0.060 | 0.175 | 0.125 |
| 397.3 | Au | 0.2758 -0.2742 0.1462 | 0.037 | 0.036 | 0.010 | -0.019 | 0.019 | -0.037 | 0.028 |
| 405.5 | Au | -0.1413 -0.1396 0.3479 | 0.009 | 0.009 | 0.056 | -0.022 | -0.023 | 0.009 | 0.025 |
| 423.4 | Au | -0.0287 -0.0524 -0.5517 | 0.000 | 0.001 | 0.129 | 0.012 | 0.007 | 0.001 | 0.044 |
| 431.9 | Au | -0.0239 -0.4474 0.9595 | 0.000 | 0.082 | 0.376 | -0.175 | -0.009 | 0.004 | 0.153 |
| 445.7 | Au | -0.7162 0.7643 -0.3868 | 0.197 | 0.224 | 0.057 | -0.113 | 0.106 | -0.210 | 0.159 |
| 455.1 | Au | -0.4715 0.0792 -0.2833 | 0.082 | 0.002 | 0.030 | -0.008 | 0.049 | -0.014 | 0.038 |
| 460.6 | Au | 0.2441 0.3142 -0.1560 | 0.021 | 0.035 | 0.009 | -0.018 | -0.014 | 0.028 | 0.022 |
| 471.3 | Au | 0.2080 -0.9991 -1.0005 | 0.015 | 0.342 | 0.343 | 0.343 | -0.071 | -0.071 | 0.233 |
| 472.3 | Au | -0.8728 -0.6989 0.1686 | 0.260 | 0.167 | 0.010 | -0.040 | -0.050 | 0.208 | 0.146 |
| 508.9 | Au | 0.2128 -0.5047 -0.1746 | 0.013 | 0.075 | 0.009 | 0.026 | -0.011 | -0.032 | 0.032 |
| 522.7 | Au | -0.8767 0.2065 0.2974 | 0.214 | 0.012 | 0.025 | 0.017 | -0.073 | -0.050 | 0.084 |
| 533.3 | Au | -0.6407 0.0576 -0.6487 | 0.110 | 0.001 | 0.113 | -0.010 | 0.111 | -0.010 | 0.074 |
| 548.6 | Au | 0.1937 0.1435 -0.7134 | 0.009 | 0.005 | 0.129 | -0.026 | -0.035 | 0.007 | 0.048 |
| 556.7 | Au | 0.6801 0.7205 0.1716 | 0.114 | 0.128 | 0.007 | 0.030 | 0.029 | 0.120 | 0.083 |
| 592.0 | Au | 0.0114 -0.7078 0.8078 | 0.000 | 0.109 | 0.142 | -0.124 | 0.002 | -0.002 | 0.084 |
| 617.4 | Au | 0.5003 -0.2759 -0.1252 | 0.050 | 0.015 | 0.003 | 0.007 | -0.013 | -0.028 | 0.023 |
| 641.5 | Au | -0.6407 0.7871 -0.3698 | 0.076 | 0.115 | 0.025 | -0.054 | 0.044 | -0.093 | 0.072 |
| 667.9 | Au | 0.8701 0.1097 -0.8390 | 0.129 | 0.002 | 0.120 | -0.016 | -0.125 | 0.016 | 0.084 |
| 688.0 | Au | 0.2559 0.7438 0.1245 | 0.011 | 0.089 | 0.002 | 0.015 | 0.005 | 0.031 | 0.034 |
| 695.9 | Au | -0.0374 -0.4665 -0.2982 | 0.000 | 0.034 | 0.014 | 0.022 | 0.002 | 0.003 | 0.016 |
| 710.8 | Au | 0.4395 -0.7800 -0.9730 | 0.029 | 0.092 | 0.143 | 0.114 | -0.064 | -0.052 | 0.088 |
| 735.6 | Au | -0.2492 -0.4675 -0.1336 | 0.009 | 0.031 | 0.003 | 0.009 | 0.005 | 0.016 | 0.014 |

With ε∞, the static permittivity is:

```
10.148   0.026   0.649
 0.026  10.889  -1.192
 0.649  -1.192   9.108
```

Its principal values are 8.32, 10.29 and 11.54, with a mean of 10.05, of which the lattice gives 58%. It is the value at fixed cell shape, harmonic and at 0 K.

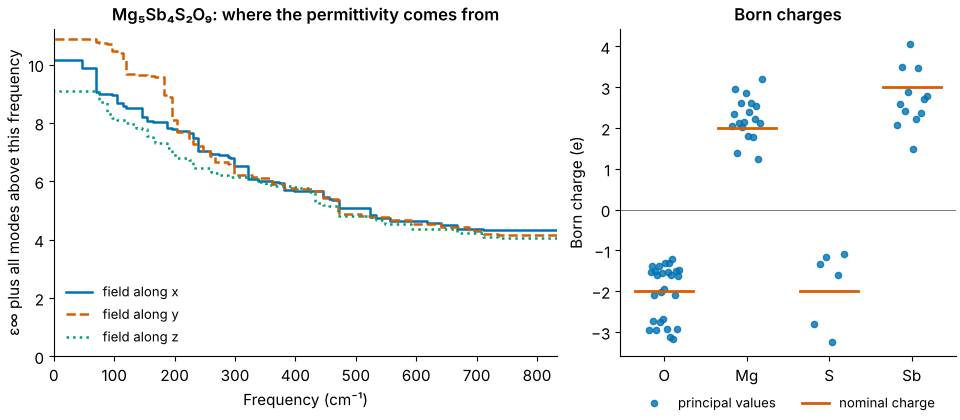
Left: the diagonal entries of the permittivity of polymorph S1 of Mg5Sb4S2O9, as ε∞ plus what each real polar mode adds, summed from the highest mode down, so that they reach the static values at zero frequency. Right: the three principal values of the Born charge of each site, by element.

## Longitudinal modes

A long longitudinal wave of polarisation carries its own field, which stiffens it. For a wave along the unit vector q, the dynamical matrix gains 4π(e²/4πε₀) (q·p)(q·p)′/(V q·ε∞·q) between any two polar modes. The table has the polar modes' frequencies in cm⁻¹, in order, without that field and for waves along each axis. A row needn't be one mode throughout, since the field mixes them.

| No field | q along x | q along y | q along z |
| --- | --- | --- | --- |
| 46.4 | 47.0 | 46.5 | 46.4 |
| 69.4 | 72.1 | 69.6 | 69.5 |
| 75.1 | 75.6 | 75.3 | 76.2 |
| 87.4 | 87.4 | 87.5 | 89.4 |
| 96.5 | 96.8 | 97.4 | 97.5 |
| 105.0 | 106.4 | 105.2 | 105.4 |
| 115.4 | 116.1 | 116.2 | 115.4 |
| 119.6 | 120.1 | 122.5 | 120.4 |
| 123.9 | 123.9 | 123.9 | 124.1 |
| 136.0 | 136.1 | 136.2 | 137.0 |
| 146.2 | 148.3 | 146.4 | 146.4 |
| 154.7 | 156.4 | 154.8 | 156.4 |
| 164.6 | 164.8 | 164.6 | 165.7 |
| 168.3 | 168.3 | 168.5 | 169.9 |
| 182.6 | 182.7 | 185.3 | 182.7 |
| 188.2 | 190.0 | 188.6 | 189.6 |
| 195.6 | 196.0 | 200.0 | 198.6 |
| 204.2 | 204.8 | 211.2 | 206.4 |
| 223.1 | 223.8 | 226.4 | 223.9 |
| 231.0 | 232.3 | 234.1 | 235.7 |
| 238.1 | 245.1 | 239.3 | 238.4 |
| 247.7 | 247.9 | 250.4 | 247.8 |
| 259.3 | 259.9 | 260.3 | 259.3 |
| 260.6 | 261.5 | 262.5 | 262.8 |
| 266.9 | 266.9 | 272.4 | 267.9 |
| 273.5 | 274.2 | 273.6 | 275.9 |
| 288.0 | 289.0 | 288.7 | 289.3 |
| 291.5 | 291.7 | 292.1 | 291.5 |
| 297.6 | 302.1 | 308.0 | 297.6 |
| 320.8 | 328.1 | 321.4 | 321.7 |
| 328.1 | 331.0 | 330.4 | 328.4 |
| 338.4 | 339.2 | 338.5 | 338.7 |
| 339.4 | 342.8 | 339.7 | 341.5 |
| 346.7 | 346.8 | 346.8 | 347.0 |
| 350.5 | 350.6 | 350.9 | 353.8 |
| 360.8 | 361.0 | 366.0 | 361.3 |
| 373.0 | 374.2 | 373.0 | 373.0 |
| 381.5 | 388.9 | 386.4 | 381.9 |
| 397.3 | 399.3 | 398.7 | 397.5 |
| 405.5 | 406.0 | 405.8 | 406.6 |
| 423.4 | 423.4 | 423.4 | 424.9 |
| 431.9 | 431.9 | 433.5 | 440.9 |
| 445.7 | 449.6 | 450.8 | 448.9 |
| 455.1 | 457.6 | 455.1 | 456.3 |
| 460.6 | 461.5 | 461.3 | 460.8 |
| 471.3 | 471.4 | 471.9 | 472.2 |
| 472.3 | 486.3 | 496.5 | 491.9 |
| 508.9 | 509.3 | 517.2 | 509.5 |
| 522.7 | 528.6 | 524.9 | 523.7 |
| 533.3 | 543.4 | 533.4 | 538.4 |
| 548.6 | 549.3 | 548.8 | 555.9 |
| 556.7 | 573.8 | 566.5 | 562.0 |
| 592.0 | 592.0 | 601.8 | 606.1 |
| 617.4 | 621.3 | 618.9 | 617.9 |
| 641.5 | 647.5 | 652.3 | 643.6 |
| 667.9 | 682.8 | 668.1 | 678.3 |
| 688.0 | 692.2 | 692.4 | 688.3 |
| 695.9 | 696.0 | 700.4 | 697.0 |
| 710.8 | 717.3 | 726.1 | 733.4 |
| 735.6 | 737.7 | 749.1 | 739.9 |

The Lyddane–Sachs–Teller relation checks the bookkeeping: the product of the squared frequencies with the field, over that without it, has to equal ε(0)/ε∞ along q. Along x the product is 2.348, and 10.148/4.322 = 2.348. Along y the product is 2.609, and 10.889/4.174 = 2.609. Along z the product is 2.236, and 9.108/4.073 = 2.236.

Over all directions the highest polar vibration reaches 762 cm⁻¹, against 736 without the field.

## Error bars

The mean of ε∞ is 4.19 ± 0.01. Worked out again, it changes by 0.008 with ε∞ raised by the program's estimate of its error.

The mean static permittivity is 10.05 ± 0.07. Worked out again, it changes by 0.014 with every frequency raised by 0.07%, as the tests moved the first frozen mode, with its noise added in quadrature; by 0.058 with the Born charges raised by the program's estimate of their error; by 0.008 with ε∞ raised by the program's estimate of its error. In quadrature those give 0.061.

The error bars are numerical, and rounded up. They leave out the functional's own error, which is usually the larger, and all effects of temperature.

```
Our DFT code, r²SCAN, ε∞ and the Born charges: 40 atoms (P-1 at rest), 3×3×2 k-points, 500 eV, 5 s on one NVIDIA H100 GPU
```

## Limits

The static value is harmonic, at 0 K and fixed cell shape, and leaves out any conduction by ions or electrons.
